# Inelastic neutron scattering: MgHg2B12O21, polymorph F2

The nominal charges in MgHg2B12O21 are Mg +2, Hg +2, B +3 and O -2.

The phonons here are calculated in the learned interatomic potential that was used for the structure search.

A neutron that creates a phonon loses that phonon's energy, so the scattering at each momentum transfer Q maps the spectrum. For one mode of angular frequency ω and eigenvector e, the strength is |Σ b·exp(−Q·U·Q/2)·(Q·e)/√m|²·(n + 1)·ħ/(2ω). Σ runs over the primitive cell's N atoms, b is the natural element's coherent scattering length in pymatgen's table, U the atom's mean square displacement, m its mass and n the mode's occupation. The dynamical matrix is taken at Q with the atoms' positions in its phases, so e already holds the phase factor through which the atoms interfere. S(Q, E) is the sum of the strengths in an energy bin, averaged over the directions of Q, and divided by N and by the bin's width. Modes under 0.1 THz are left out.

Polymorph F2's values are those of ordering F2-1 (R32, 36 atoms) alone. It stands for 100% of the weight at 300 K, which is its own and that of any other orderings that weren't calculated and are assigned to it. It is periodic, so disorder among the sites isn't included.

## Polymorph F2

The phonons are the learned potential's, from a supercell of 3528 atoms. In each of 40 shells of Q, 0.25 1/Å thick, 100 vectors were drawn at random. The table gives S(Q, E) in thousandths of fm² per meV and atom, averaged over ranges of Q in 1/Å. Empty rows are skipped. Below the optical modes the scattering comes from few of the vectors, and is the least sure. Warming fills the low modes, but its thermal factor also weakens every one-phonon line, so the warm spectrum can lie under the cold one at high energies.

| Energy (meV) | 20 K, Q 0 to 2 | 20 K, Q 2 to 4 | 20 K, Q 4 to 6 | 20 K, Q 6 to 8 | 20 K, Q 8 to 10 | 300 K, Q 2 to 10 |
| --- | --- | --- | --- | --- | --- | --- |
| 0.0 to 2.6 | 0.6 | 1.4 | 2.5 | 9.2 | 0.6 | 27.5 |
| 2.6 to 5.2 | 0.4 | 3.8 | 12.5 | 27.0 | 21.6 | 83.5 |
| 5.2 to 7.8 | 1.3 | 14.8 | 33.5 | 59.9 | 91.6 | 157.0 |
| 7.8 to 10.4 | 2.7 | 37.2 | 89.1 | 164.4 | 269.4 | 347.2 |
| 10.4 to 13.0 | 1.2 | 13.1 | 31.5 | 51.6 | 90.5 | 92.4 |
| 13.0 to 15.6 | 1.7 | 17.1 | 51.4 | 78.4 | 119.7 | 112.9 |
| 15.6 to 18.2 | 2.0 | 16.1 | 48.3 | 74.6 | 120.7 | 100.3 |
| 18.2 to 20.8 | 1.7 | 13.0 | 41.2 | 65.7 | 100.9 | 79.6 |
| 20.8 to 23.4 | 2.4 | 13.3 | 44.5 | 68.3 | 107.0 | 78.0 |
| 23.4 to 26.0 | 1.6 | 10.3 | 31.3 | 45.0 | 77.7 | 52.0 |
| 26.0 to 28.6 | 1.5 | 10.2 | 35.1 | 47.3 | 88.7 | 54.7 |
| 28.6 to 31.2 | 0.7 | 5.8 | 19.4 | 27.5 | 44.5 | 28.2 |
| 31.2 to 33.8 | 0.9 | 6.3 | 18.9 | 27.4 | 48.8 | 28.2 |
| 33.8 to 36.4 | 1.2 | 7.3 | 23.0 | 36.7 | 61.4 | 34.3 |
| 36.4 to 39.0 | 1.2 | 7.7 | 21.9 | 34.4 | 55.6 | 31.1 |
| 39.0 to 41.6 | 1.1 | 5.9 | 17.8 | 28.3 | 46.2 | 24.7 |
| 41.6 to 44.3 | 1.7 | 8.8 | 24.2 | 41.1 | 64.0 | 33.6 |
| 44.3 to 46.9 | 1.3 | 6.8 | 19.9 | 33.2 | 52.0 | 26.1 |
| 46.9 to 49.5 | 0.6 | 3.6 | 10.9 | 17.8 | 29.5 | 14.4 |
| 49.5 to 52.1 | 0.5 | 2.2 | 8.6 | 11.8 | 20.9 | 10.2 |
| 52.1 to 54.7 | 1.0 | 4.4 | 15.6 | 22.8 | 39.6 | 19.1 |
| 54.7 to 57.3 | 1.1 | 5.4 | 19.1 | 30.8 | 45.8 | 22.6 |
| 57.3 to 59.9 | 1.1 | 4.2 | 15.8 | 25.3 | 37.1 | 18.4 |
| 59.9 to 62.5 | 1.0 | 4.8 | 17.1 | 26.9 | 42.9 | 20.3 |
| 62.5 to 65.1 | 1.3 | 6.2 | 18.4 | 32.1 | 49.8 | 23.4 |
| 65.1 to 67.7 | 0.9 | 3.8 | 11.2 | 21.4 | 29.5 | 14.9 |
| 67.7 to 70.3 | 0.2 | 0.3 | 1.6 | 2.2 | 2.6 | 1.5 |
| 70.3 to 72.9 | 0.1 | 0.9 | 3.3 | 4.7 | 8.1 | 3.8 |
| 72.9 to 75.5 | 0.5 | 3.8 | 17.8 | 24.1 | 44.0 | 19.5 |
| 75.5 to 78.1 | 0.5 | 3.3 | 14.4 | 20.6 | 36.5 | 16.2 |
| 78.1 to 80.7 | 0.3 | 1.6 | 7.5 | 11.0 | 20.0 | 8.6 |
| 80.7 to 83.3 | 0.2 | 1.3 | 6.4 | 8.9 | 15.3 | 6.9 |
| 83.3 to 85.9 | 0.5 | 2.9 | 12.4 | 19.4 | 32.0 | 14.4 |
| 85.9 to 88.5 | 0.4 | 2.2 | 10.2 | 15.3 | 24.6 | 11.3 |
| 88.5 to 91.1 | 0.6 | 3.6 | 16.4 | 24.0 | 40.1 | 18.2 |
| 91.1 to 93.7 | 0.4 | 2.4 | 11.9 | 17.7 | 28.1 | 12.9 |
| 93.7 to 96.3 | 0.2 | 1.0 | 3.7 | 6.3 | 9.2 | 4.3 |
| 96.3 to 98.9 | 0.4 | 2.6 | 8.1 | 14.9 | 21.7 | 10.2 |
| 98.9 to 101.5 | 0.2 | 1.2 | 3.5 | 6.5 | 7.2 | 4.0 |
| 101.5 to 104.1 | 0.5 | 4.5 | 8.8 | 19.1 | 24.6 | 12.5 |
| 104.1 to 106.7 | 0.4 | 3.8 | 8.1 | 17.4 | 23.3 | 11.6 |
| 106.7 to 109.3 | 0.3 | 2.0 | 4.6 | 9.1 | 11.4 | 6.0 |
| 109.3 to 111.9 | 0.6 | 2.6 | 6.7 | 13.5 | 17.8 | 8.9 |
| 111.9 to 114.5 | 0.4 | 2.6 | 6.6 | 12.4 | 18.3 | 8.7 |
| 114.5 to 117.1 | 0.4 | 3.0 | 5.8 | 13.0 | 18.6 | 8.8 |
| 117.1 to 119.7 | 0.0 | 0.4 | 0.8 | 1.7 | 1.9 | 1.1 |
| 127.5 to 130.2 | 0.3 | 1.2 | 3.1 | 6.2 | 7.9 | 3.9 |
| 130.2 to 132.8 | 0.7 | 2.9 | 6.5 | 15.6 | 18.8 | 9.3 |
| 132.8 to 135.4 | 0.3 | 2.2 | 4.0 | 9.6 | 12.3 | 6.0 |
| 135.4 to 138.0 | 0.2 | 1.2 | 2.3 | 6.3 | 6.8 | 3.6 |
| 140.6 to 143.2 | 0.1 | 0.9 | 1.4 | 3.4 | 4.9 | 2.3 |
| 143.2 to 145.8 | 0.4 | 2.8 | 5.2 | 12.5 | 16.1 | 7.8 |
| 145.8 to 148.4 | 0.1 | 1.0 | 1.4 | 3.9 | 4.6 | 2.3 |
| 148.4 to 151.0 | 0.2 | 3.3 | 3.2 | 10.6 | 13.4 | 6.2 |
| 151.0 to 153.6 | 0.1 | 1.0 | 1.0 | 3.7 | 4.6 | 2.1 |
| 153.6 to 156.2 | 0.0 | 0.4 | 0.5 | 1.2 | 1.7 | 0.8 |
| 156.2 to 158.8 | 0.0 | 0.2 | 0.3 | 0.7 | 0.5 | 0.4 |
| 158.8 to 161.4 | 0.4 | 3.2 | 4.6 | 11.4 | 15.1 | 7.5 |
| 161.4 to 164.0 | 0.3 | 3.0 | 3.7 | 9.5 | 15.5 | 6.9 |
| 164.0 to 166.6 | 0.2 | 2.1 | 2.9 | 8.3 | 11.7 | 5.4 |
| 166.6 to 169.2 | 0.2 | 1.4 | 2.1 | 5.3 | 8.5 | 3.7 |
| 169.2 to 171.8 | 0.1 | 1.2 | 1.7 | 4.8 | 6.0 | 3.0 |
| 171.8 to 174.4 | 0.1 | 2.4 | 3.0 | 8.4 | 11.5 | 5.4 |
| 174.4 to 177.0 | 0.0 | 0.5 | 0.6 | 1.6 | 1.9 | 1.0 |
| 177.0 to 179.6 | 0.1 | 2.2 | 2.7 | 6.3 | 10.0 | 4.5 |
| 179.6 to 182.2 | 0.1 | 1.6 | 1.8 | 4.9 | 8.2 | 3.5 |
| 182.2 to 184.8 | 0.0 | 0.1 | 0.1 | 0.2 | 0.2 | 0.2 |
| 184.8 to 187.4 | 0.0 | 0.0 | 0.0 | 0.0 | 0.0 | 0.0 |

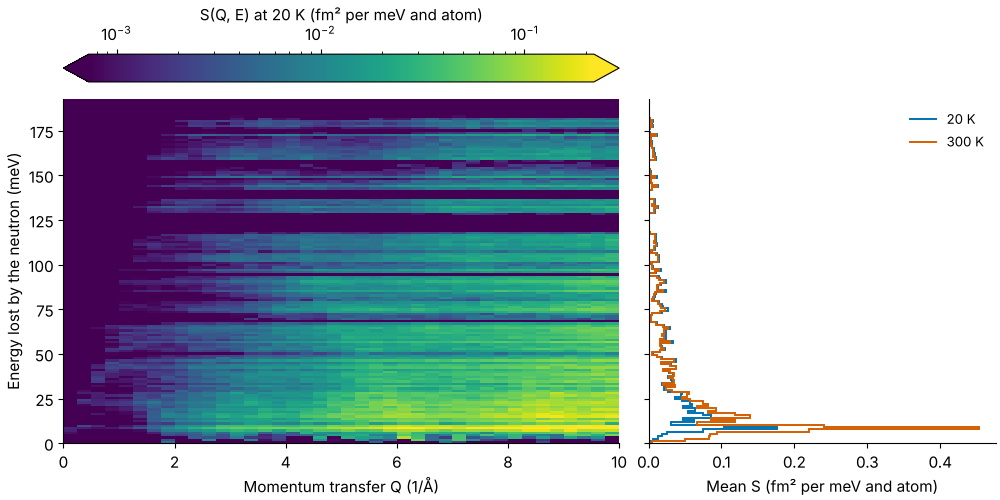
The coherent one-phonon scattering by a powder of F2 at 20 K (left, on a logarithmic scale), and its mean over Q from 2 to 10 1/Å at two temperatures (right). The speckle comes from sampling 100 vectors in each shell of Q.

These are the peaks of the mean spectrum at 20 K. A peak is a bin, 1.30 meV wide, that stands over three combined standard errors above the dip between it and any higher one. The search starts after the first bin that lies wholly above 0.1 THz, and at most the ten highest are listed.

| Energy (meV) | THz | S (fm² per meV and atom) | Standard error of S over ten batches of directions |
| --- | --- | --- | --- |
| 8.5 | 2.05 | 0.1763 | ±0.0025 |
| 12.4 | 2.99 | 0.0625 | ±0.0020 |
| 15.0 | 3.62 | 0.0861 | ±0.0022 |
| 18.9 | 4.56 | 0.0638 | ±0.0018 |
| 21.5 | 5.19 | 0.0596 | ±0.0018 |
| 28.0 | 6.77 | 0.0462 | ±0.0014 |
| 38.4 | 9.28 | 0.0334 | ±0.0006 |
| 42.3 | 10.23 | 0.0382 | ±0.0007 |
| 46.2 | 11.17 | 0.0378 | ±0.0007 |
| 56.6 | 13.69 | 0.0335 | ±0.0007 |

## Limits

As a test, six supercells were drawn from the harmonic phonons' own distribution of displacements, with zero-point motion. This is the rms force that the harmonic constants miss in them, as a share of the whole, at the first of 100, 300 and 600 K where it passes 40%. The test's supercell is smaller than the phonons', and has harmonic constants of its own. A large share need not shift an element's mean frequency much.

| T (K) | All atoms of F2 | B | O | Mg | Hg |
| --- | --- | --- | --- | --- | --- |
| 600 | 29% | 27% | 29% | 27% | 46% |

The bars cover the sampling alone. Incoherent scattering, absorption, scattering by several phonons and the modes' widths are left out, as is which Q and E an instrument can reach. For Hg in F2 46% of the rms force isn't harmonic at 600 K, so that element's motion is rough from there. No separate long-range electric term is added to the phonons, so the splitting of longitudinal from transverse optical modes is missing at Γ and rough near it. Neutrons are strongly absorbed by natural B and Hg, and that absorption is left out.
